# The electronic structure of SmMgScInF11, state by state (part 2 of 2)

The nominal charges in SmMgScInF11 are Sm +3, Mg +2, Sc +3, In +3 and F -1. A search with a learned interatomic potential found its low states, of which a few were chosen to stand for the rest. The states were relaxed in DFT (VASP 6.6.1, r²SCAN+rVV10, PAW, a cutoff of 600 eV, no spin-orbit coupling and no U), keeping their symmetry. They were picked by the potential's energies, as the lowest states of the close polymorphs and of some unlike ones, with samples of the orderings, so some low states are left out. The relaxations used a coarser k-mesh than the final energies and bands. The 4f electrons of Sm were held in the core. A structure is given by its space group, its conventional cell in Å and degrees, and one atom of each site, with its Wyckoff position and fractional coordinates. Wave vectors and meshes refer to the primitive cell that was calculated, which isn't always the one printed. An atom's neighbours are those within 1.2 times the distance of its nearest, with each distance scaled by the two atoms' covalent radii, and any within the sum of those radii.

F3-1, one ordering of polymorph F3, has 30 atoms in the cell that was calculated.
Its relaxation, from the learned potential's structure, with the volume in Å³/atom, the pressure in GPa, the largest force in eV/Å and the energy in meV/atom above the last step's:
13.691 +0.42 0.246 +1.79
13.419 +1.10 0.242 +0.91
13.418 -0.21 0.044 +0.09
13.461 -0.02 0.009 0.00
Relaxed:
Pc; a 10.090, b 5.238, c 7.657, α 90.0, β 93.8, γ 90.0
Sm 2a 0.332 0.465 0.719
Mg 2a 0.495 0.969 0.514
Sc 2a 0.022 0.968 0.697
In 2a 0.743 0.467 0.622
F 2a 0.848 0.218 0.219
F 2a 0.727 0.647 0.379
F 2a 0.659 0.146 0.511
F 2a 0.552 0.644 0.640
F 2a 0.189 0.156 0.661
F 2a 0.138 0.333 0.266
F 2a 0.393 0.719 0.953
F 2a 0.326 0.244 0.996
F 2a 0.478 0.883 0.258
F 2a 0.924 0.289 0.610
F 2a 0.017 0.120 0.939
Sm has 8 F at 2.20–2.52 Å; Mg has 6 F at 1.90–2.04 Å; Sc has 6 F at 1.99–2.04 Å; In has 6 F at 2.04–2.14 Å.
By those neighbours, the Sm polyhedra share edges with one another and form chains; the Mg polyhedra share corners with one another and form chains; the Sc polyhedra share corners with one another and form chains; the In polyhedra share corners with one another and form chains. All the bonds between cations and anions together form a three-dimensional network.

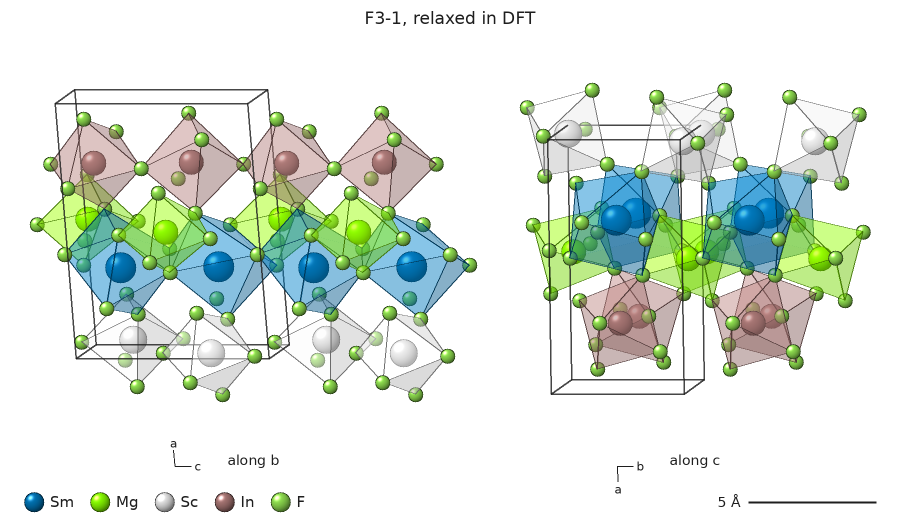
F3-1, relaxed in DFT, seen along b (left) and along c (right), with its conventional cell outlined. Polyhedra are drawn round Sm, Mg, Sc and In.

Volume 13.46 Å³/atom. Energy +11.9 meV/atom above DFT's lowest, where the learned potential had +3.4 above its own lowest of these.
On the final k-mesh, 5×3×3, the largest force is 0.013 eV/Å.
The gap is 6.38 eV, and direct.
The valence top lies at Γ, and is 98% F p. Its inverse masses along x, y and z are 0.21, 0.12 and 0.16 per electron mass.
The conduction bottom lies at Γ, and is 62% In s, 18% F p and 13% F s. Its inverse masses along x, y and z are 0.66, 1.17 and 1.47 per electron mass.
The relaxation and the bands in r²SCAN+rVV10 took 1697 s on 16 CPU cores (AMD EPYC).
The bands nearest the valence top, in eV from it:
Γ: -0.24 -0.23 -0.20 -0.19 -0.09 -0.08 -0.07 0.00 6.38 7.53 7.59 7.79 7.84 7.97 8.14 8.57
Z: -0.32 -0.24 -0.23 -0.19 -0.17 -0.13 -0.12 -0.09 7.06 7.51 7.59 7.74 7.86 7.93 8.19 8.59
D: -0.26 -0.26 -0.20 -0.20 -0.15 -0.15 -0.10 -0.10 7.57 7.57 7.81 7.81 7.87 7.87 7.97 7.97
B: -0.21 -0.21 -0.19 -0.19 -0.11 -0.11 -0.06 -0.06 7.21 7.21 7.82 7.82 7.84 7.84 7.88 7.88
A: -0.21 -0.21 -0.17 -0.17 -0.13 -0.13 -0.06 -0.06 7.28 7.28 7.82 7.82 7.84 7.84 7.88 7.88
E: -0.26 -0.26 -0.19 -0.19 -0.14 -0.14 -0.12 -0.12 7.53 7.54 7.81 7.81 7.86 7.86 7.98 7.98
C_2: -0.30 -0.29 -0.25 -0.20 -0.20 -0.17 -0.12 -0.06 7.02 7.51 7.59 7.75 7.86 7.93 8.19 8.49
Y_2: -0.26 -0.22 -0.20 -0.17 -0.11 -0.07 -0.06 -0.05 6.48 7.54 7.59 7.80 7.83 7.96 8.16 8.58
0.5 of the way from Γ to Z: -0.27 -0.24 -0.21 -0.18 -0.16 -0.12 -0.10 -0.03 6.71 7.53 7.59 7.77 7.84 7.95 8.16 8.61
0.5 of the way from Z to D: -0.29 -0.24 -0.22 -0.21 -0.15 -0.14 -0.12 -0.09 7.21 7.59 7.67 7.75 7.87 7.94 8.09 8.40
0.5 of the way from D to B: -0.26 -0.26 -0.18 -0.18 -0.13 -0.13 -0.07 -0.07 7.41 7.41 7.81 7.81 7.86 7.86 7.89 7.89
0.5 of the way from B to Γ: -0.23 -0.23 -0.19 -0.19 -0.10 -0.09 -0.07 -0.02 6.61 7.62 7.66 7.80 7.82 7.97 7.99 8.16
0.5 of the way from Γ to A: -0.24 -0.22 -0.20 -0.20 -0.10 -0.10 -0.07 -0.03 6.64 7.62 7.67 7.80 7.81 7.96 8.02 8.16
0.5 of the way from A to E: -0.23 -0.23 -0.19 -0.19 -0.14 -0.14 -0.08 -0.08 7.41 7.41 7.81 7.81 7.87 7.87 7.90 7.90
0.5 of the way from E to Z: -0.27 -0.24 -0.23 -0.19 -0.16 -0.16 -0.14 -0.08 7.20 7.59 7.67 7.75 7.86 7.93 8.10 8.38
0.5 of the way from Z to C_2: -0.32 -0.26 -0.22 -0.20 -0.16 -0.16 -0.13 -0.07 7.04 7.51 7.59 7.75 7.86 7.93 8.19 8.53
0.5 of the way from C_2 to Y_2: -0.30 -0.26 -0.20 -0.17 -0.17 -0.14 -0.11 -0.04 6.73 7.52 7.59 7.78 7.85 7.95 8.17 8.54
0.5 of the way from Y_2 to Γ: -0.23 -0.22 -0.21 -0.18 -0.10 -0.08 -0.07 -0.02 6.43 7.54 7.59 7.80 7.83 7.96 8.15 8.57
The density of states per eV and atom, smeared by 0.1 eV, against the energy in eV from the valence top. An orbital's share counts only what lies in the atoms' spheres. Energies with no states are left out. Columns: total, F p, Sc d, In s, Sm d.
-4.6: 0.02 0.01 0.00 0.01 0.00
-4.4: 0.21 0.12 0.00 0.05 0.00
-4.2: 0.11 0.06 0.00 0.03 0.00
-4.0: 0.16 0.10 0.00 0.03 0.00
-3.8: 0.06 0.03 0.00 0.01 0.00
-3.6: 0.08 0.05 0.00 0.01 0.00
-3.4: 0.33 0.22 0.00 0.01 0.01
-3.2: 0.36 0.25 0.00 0.00 0.01
-3.0: 0.50 0.35 0.00 0.00 0.01
-2.8: 0.72 0.50 0.01 0.00 0.02
-2.6: 0.96 0.67 0.01 0.00 0.02
-2.4: 0.95 0.68 0.02 0.00 0.02
-2.2: 1.04 0.75 0.01 0.00 0.03
-2.0: 1.05 0.76 0.02 0.00 0.02
-1.8: 1.36 1.00 0.02 0.00 0.02
-1.6: 1.38 1.03 0.02 0.00 0.01
-1.4: 1.40 1.06 0.01 0.00 0.01
-1.2: 1.42 1.10 0.01 0.00 0.01
-1.0: 1.46 1.15 0.01 0.00 0.01
-0.8: 1.80 1.45 0.01 0.00 0.01
-0.6: 1.92 1.57 0.00 0.00 0.01
-0.4: 1.98 1.63 0.00 0.00 0.00
-0.2: 2.00 1.68 0.00 0.00 0.00
0.0: 0.73 0.61 0.00 0.00 0.00
0.2: 0.02 0.02 0.00 0.00 0.00
6.4: 0.02 0.00 0.00 0.01 0.00
6.6: 0.04 0.01 0.00 0.02 0.00
6.8: 0.06 0.01 0.00 0.03 0.00
7.0: 0.11 0.02 0.01 0.06 0.00
7.2: 0.07 0.01 0.01 0.04 0.00
7.4: 0.09 0.01 0.05 0.01 0.00
7.6: 0.49 0.03 0.33 0.02 0.01
7.8: 0.84 0.06 0.56 0.03 0.02
8.0: 0.60 0.06 0.38 0.04 0.01
8.2: 0.21 0.03 0.11 0.03 0.01
8.4: 0.07 0.01 0.01 0.01 0.03
8.6: 0.53 0.06 0.03 0.04 0.26
8.8: 0.19 0.02 0.01 0.02 0.09
9.0: 0.06 0.00 0.01 0.00 0.02
9.2: 0.26 0.02 0.06 0.00 0.11
9.4: 0.35 0.03 0.09 0.00 0.14
9.6: 0.35 0.03 0.13 0.00 0.09
9.8: 0.37 0.03 0.15 0.00 0.07
10.0: 0.41 0.04 0.15 0.01 0.10
10.2: 0.54 0.05 0.12 0.01 0.20
10.4: 0.45 0.05 0.10 0.01 0.17
10.6: 0.31 0.03 0.06 0.00 0.11
10.8: 0.40 0.04 0.04 0.01 0.15
11.0: 0.23 0.03 0.02 0.00 0.08
11.2: 0.29 0.04 0.02 0.01 0.09
11.4: 0.35 0.05 0.02 0.01 0.12
11.6: 0.37 0.05 0.02 0.01 0.13
11.8: 0.30 0.04 0.01 0.01 0.09
12.0: 0.30 0.05 0.01 0.01 0.08
12.2: 0.28 0.04 0.01 0.01 0.04
12.4: 0.20 0.03 0.00 0.01 0.01
12.6: 0.25 0.03 0.00 0.01 0.01
12.8: 0.22 0.03 0.00 0.01 0.01
13.0: 0.24 0.03 0.00 0.01 0.01
13.2: 0.19 0.02 0.00 0.01 0.01
13.4: 0.20 0.03 0.00 0.00 0.01
13.6: 0.26 0.03 0.00 0.00 0.01
13.8: 0.28 0.04 0.00 0.00 0.01
14.0: 0.24 0.03 0.00 0.00 0.01

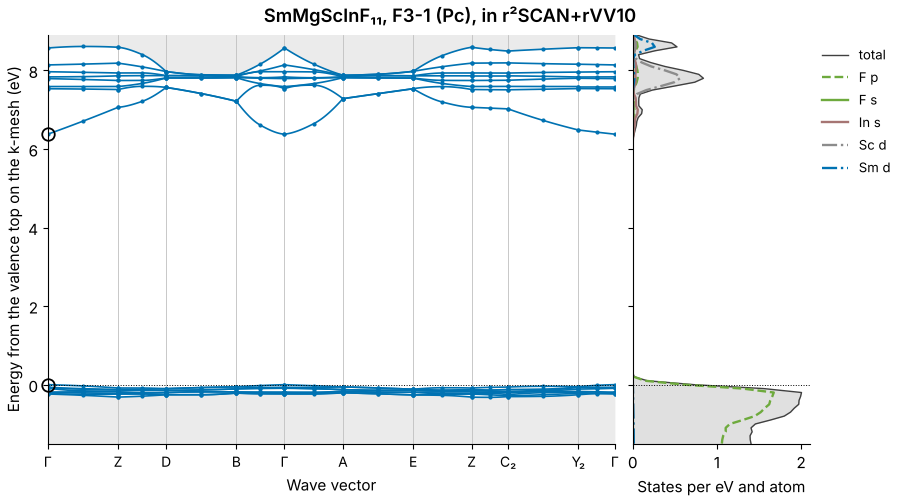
Bands and density of states of F3-1, in its cell of 30 atoms. The gap is 6.38 eV and direct. The valence top lies at Γ with most weight on F p, and the conduction bottom at Γ with most on In s. Dots are calculated levels and lines join them in order of energy; only 16 bands round the valence top were kept, and any others lie in the grey areas. Rings mark the band edges.

F3-15, an ordering of polymorph F3, has 60 atoms in the cell that was calculated.
Its relaxation, from the learned potential's structure, with the volume in Å³/atom, the pressure in GPa, the largest force in eV/Å and the energy in meV/atom above the last step's:
13.678 +0.43 0.251 +1.84
13.406 +1.09 0.247 +0.93
13.411 -0.10 0.063 +0.07
13.439 -0.14 0.047 +0.07
13.423 +0.12 0.018 0.00
Relaxed:
P1; a 9.269, b 9.272, c 11.357, α 102.0, β 108.2, γ 111.3
Sm 0.243 0.962 0.667
Sm 0.455 0.675 0.666
Sm 0.739 0.458 0.666
Sm 0.956 0.175 0.666
Mg 0.011 0.527 0.506
Mg 0.728 0.743 0.505
Mg 0.509 0.023 0.502
Mg 0.229 0.244 0.503
Sc 0.083 0.703 0.258
Sc 0.303 0.425 0.258
Sc 0.658 0.356 0.978
Sc 0.375 0.569 0.978
In 0.157 0.853 0.980
In 0.874 0.073 0.980
In 0.587 0.208 0.257
In 0.800 0.920 0.257
F 0.361 0.571 0.152
F 0.830 0.542 0.153
F 0.134 0.510 0.270
F 0.016 0.888 0.271
F 0.332 0.851 0.340
F 0.082 0.720 0.445
F 0.238 0.259 0.341
F 0.473 0.613 0.445
F 0.499 0.160 0.811
F 0.402 0.562 0.810
F 0.622 0.897 0.861
F 0.215 0.986 0.861
F 0.967 0.918 0.604
F 0.217 0.214 0.673
F 0.436 0.889 0.605
F 0.210 0.708 0.675
F 0.188 0.449 0.522
F 0.324 0.084 0.521
F 0.090 0.694 0.083
F 0.462 0.399 0.983
F 0.135 0.243 0.083
F 0.340 0.772 0.986
F 0.858 0.083 0.159
F 0.326 0.048 0.158
F 0.624 0.002 0.272
F 0.512 0.394 0.270
F 0.844 0.356 0.341
F 0.581 0.221 0.446
F 0.734 0.745 0.340
F 0.975 0.113 0.446
F 0.996 0.652 0.807
F 0.905 0.058 0.808
F 0.132 0.396 0.862
F 0.714 0.483 0.862
F 0.466 0.420 0.606
F 0.716 0.713 0.674
F 0.935 0.387 0.605
F 0.710 0.205 0.673
F 0.689 0.948 0.520
F 0.820 0.579 0.520
F 0.590 0.198 0.075
F 0.953 0.891 0.988
F 0.630 0.736 0.075
F 0.837 0.280 0.982
Sm has 8 F at 2.19–2.55 Å; Mg has 6 F at 1.90–2.05 Å; Sc has 6 F at 1.98–2.10 Å; In has 6 F at 2.04–2.14 Å.
By those neighbours, the Sm polyhedra share edges with one another and form chains; the Mg polyhedra share corners with one another and form chains; the Sc polyhedra share corners with one another and form chains; the In polyhedra share corners with one another and form chains. All the bonds between cations and anions together form a three-dimensional network.

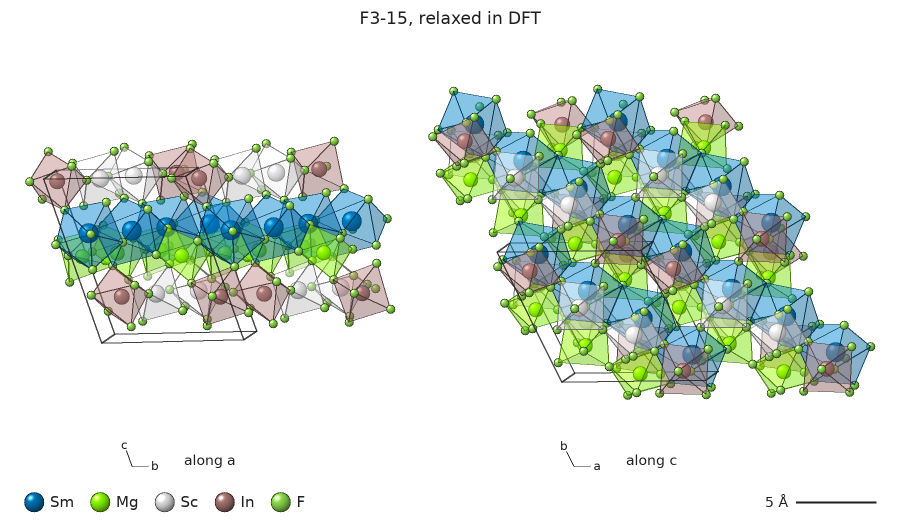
F3-15, relaxed in DFT, seen along a (left) and along c (right), with its conventional cell outlined. Polyhedra are drawn round Sm, Mg, Sc and In.

Volume 13.42 Å³/atom. Energy +12.8 meV/atom above DFT's lowest, where the learned potential had +4.4 above its own lowest of these.
On the final k-mesh, 3×3×3, the largest force is 0.017 eV/Å.
The gap is 6.48 eV, and direct to within 0.005 eV.
The valence top lies at k = (0.333, 0.333, 0.333) in the calculated cell's axes, and is 98% F p. Its inverse masses along x, y and z are 0.06, 0.02 and 0.08 per electron mass.
The conduction bottom lies at k = (0.000, 0.000, 0.000) in the calculated cell's axes, and is 63% In s, 17% F p and 12% F s. Its inverse masses along x, y and z are 1.25, 0.94 and 0.94 per electron mass.
The relaxation and the bands in r²SCAN+rVV10 took 11546 s on 16 CPU cores (AMD EPYC).
The density of states per eV and atom, smeared by 0.1 eV, against the energy in eV from the valence top. An orbital's share counts only what lies in the atoms' spheres. Energies with no states are left out. Columns: total, F p, Sc d, In s, Sm d.
-4.6: 0.01 0.01 0.00 0.00 0.00
-4.4: 0.13 0.07 0.00 0.03 0.00
-4.2: 0.13 0.07 0.00 0.03 0.00
-4.0: 0.11 0.07 0.00 0.03 0.00
-3.8: 0.13 0.08 0.00 0.03 0.00
-3.6: 0.16 0.10 0.00 0.03 0.00
-3.4: 0.24 0.16 0.00 0.01 0.01
-3.2: 0.35 0.24 0.00 0.00 0.01
-3.0: 0.40 0.28 0.00 0.00 0.01
-2.8: 0.78 0.55 0.01 0.00 0.02
-2.6: 0.94 0.66 0.02 0.00 0.02
-2.4: 1.00 0.71 0.02 0.00 0.02
-2.2: 1.05 0.75 0.02 0.00 0.02
-2.0: 1.04 0.75 0.02 0.00 0.02
-1.8: 1.17 0.85 0.02 0.00 0.02
-1.6: 1.29 0.96 0.01 0.00 0.02
-1.4: 1.38 1.05 0.01 0.00 0.01
-1.2: 1.46 1.13 0.01 0.00 0.01
-1.0: 1.46 1.15 0.01 0.00 0.01
-0.8: 1.67 1.34 0.01 0.00 0.01
-0.6: 1.92 1.56 0.00 0.00 0.01
-0.4: 2.14 1.77 0.00 0.00 0.01
-0.2: 2.03 1.69 0.00 0.00 0.00
0.0: 0.96 0.81 0.00 0.00 0.00
0.2: 0.04 0.04 0.00 0.00 0.00
6.4: 0.01 0.00 0.00 0.00 0.00
6.6: 0.04 0.01 0.00 0.02 0.00
6.8: 0.09 0.02 0.00 0.05 0.00
7.0: 0.03 0.01 0.00 0.02 0.00
7.2: 0.08 0.01 0.01 0.04 0.00
7.4: 0.20 0.02 0.11 0.03 0.00
7.6: 0.62 0.04 0.43 0.03 0.00
7.8: 0.63 0.05 0.43 0.03 0.01
8.0: 0.57 0.05 0.37 0.03 0.01
8.2: 0.23 0.03 0.11 0.04 0.01
8.4: 0.14 0.03 0.02 0.05 0.02
8.6: 0.38 0.04 0.02 0.02 0.20
8.8: 0.30 0.03 0.01 0.01 0.17
9.0: 0.01 0.00 0.00 0.00 0.01
9.2: 0.19 0.01 0.05 0.00 0.07
9.4: 0.46 0.03 0.15 0.00 0.15
9.6: 0.44 0.04 0.16 0.00 0.13
9.8: 0.41 0.04 0.16 0.01 0.09
10.0: 0.33 0.03 0.10 0.01 0.08
10.2: 0.41 0.04 0.09 0.01 0.15
10.4: 0.48 0.05 0.10 0.01 0.19
10.6: 0.40 0.04 0.07 0.01 0.15
10.8: 0.30 0.03 0.03 0.01 0.11
11.0: 0.26 0.03 0.02 0.00 0.10
11.2: 0.29 0.04 0.01 0.01 0.11
11.4: 0.32 0.04 0.01 0.01 0.12
11.6: 0.34 0.05 0.01 0.01 0.11
11.8: 0.31 0.04 0.01 0.01 0.09
12.0: 0.28 0.04 0.01 0.01 0.08
12.2: 0.25 0.04 0.01 0.01 0.04
12.4: 0.23 0.03 0.00 0.01 0.02
12.6: 0.21 0.03 0.00 0.01 0.02
12.8: 0.22 0.03 0.00 0.01 0.01
13.0: 0.20 0.03 0.00 0.01 0.01
13.2: 0.23 0.03 0.00 0.00 0.01
13.4: 0.25 0.03 0.00 0.00 0.01
13.6: 0.22 0.03 0.00 0.00 0.01
13.8: 0.25 0.03 0.00 0.00 0.01
14.0: 0.18 0.02 0.00 0.00 0.01

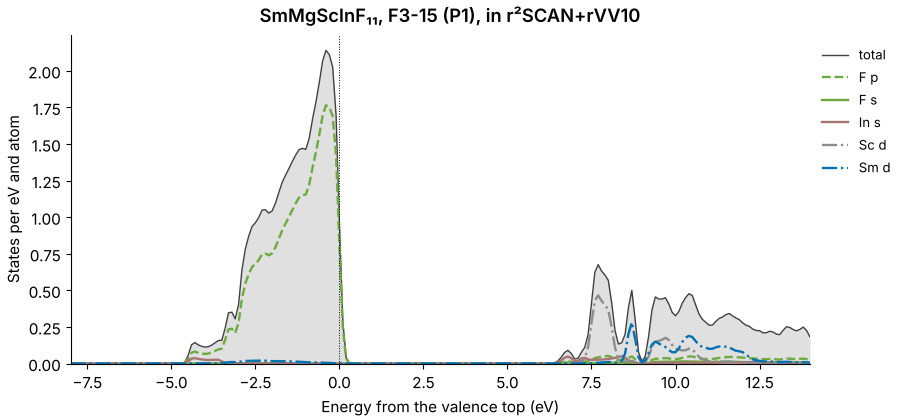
Density of states of F3-15, smeared by 0.1 eV. The gap on the k-mesh is 6.48 eV. The valence top has most weight on F p, and the conduction bottom on In s. No bands along a path were calculated for this cell of 60 atoms.

F3-18, an ordering of polymorph F3, has 60 atoms in the cell that was calculated.
Its relaxation, from the learned potential's structure, with the volume in Å³/atom, the pressure in GPa, the largest force in eV/Å and the energy in meV/atom above the last step's:
13.667 +0.42 0.238 +1.76
13.396 +1.08 0.230 +0.89
13.395 -0.09 0.053 +0.04
13.423 -0.07 0.024 0.00
Relaxed:
P1; a 9.262, b 9.279, c 11.357, α 102.0, β 108.2, γ 111.3
Sm 0.243 0.963 0.668
Sm 0.455 0.676 0.666
Sm 0.741 0.460 0.667
Sm 0.955 0.175 0.666
Mg 0.010 0.527 0.506
Mg 0.728 0.744 0.505
Mg 0.510 0.026 0.502
Mg 0.230 0.246 0.505
Sc 0.084 0.703 0.258
Sc 0.302 0.423 0.259
Sc 0.658 0.355 0.981
Sc 0.586 0.209 0.258
In 0.158 0.857 0.982
In 0.874 0.073 0.981
In 0.374 0.571 0.980
In 0.802 0.922 0.259
F 0.364 0.577 0.160
F 0.831 0.544 0.154
F 0.133 0.509 0.270
F 0.017 0.888 0.273
F 0.333 0.853 0.341
F 0.083 0.720 0.445
F 0.236 0.257 0.341
F 0.474 0.612 0.445
F 0.500 0.157 0.814
F 0.398 0.557 0.805
F 0.621 0.896 0.862
F 0.214 0.989 0.862
F 0.967 0.919 0.603
F 0.218 0.214 0.675
F 0.437 0.890 0.605
F 0.210 0.709 0.675
F 0.188 0.450 0.521
F 0.325 0.085 0.523
F 0.092 0.696 0.084
F 0.460 0.393 0.985
F 0.137 0.242 0.083
F 0.346 0.783 0.986
F 0.865 0.086 0.162
F 0.333 0.049 0.160
F 0.627 0.011 0.271
F 0.510 0.388 0.272
F 0.835 0.356 0.342
F 0.583 0.222 0.445
F 0.733 0.745 0.339
F 0.976 0.116 0.448
F 0.998 0.654 0.809
F 0.900 0.057 0.807
F 0.122 0.394 0.863
F 0.713 0.480 0.862
F 0.467 0.421 0.605
F 0.717 0.714 0.675
F 0.936 0.389 0.606
F 0.709 0.206 0.673
F 0.688 0.948 0.519
F 0.822 0.583 0.523
F 0.593 0.203 0.084
F 0.951 0.890 0.987
F 0.637 0.739 0.075
F 0.839 0.282 0.986
Sm has 8 F at 2.19–2.56 Å; Mg has 6 F at 1.90–2.05 Å; Sc has 6 F at 1.97–2.11 Å; In has 6 F at 2.04–2.14 Å.
By those neighbours, the Sm polyhedra share edges with one another and form chains; the Mg polyhedra share corners with one another and form chains; the Sc polyhedra share corners with one another and form chains; the In polyhedra share corners with one another and form chains. All the bonds between cations and anions together form a three-dimensional network.

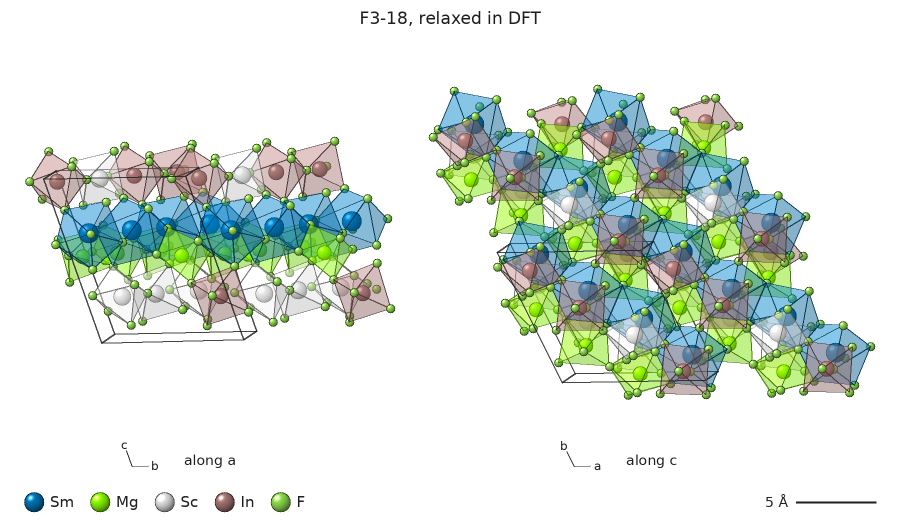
F3-18, relaxed in DFT, seen along a (left) and along c (right), with its conventional cell outlined. Polyhedra are drawn round Sm, Mg, Sc and In.

Volume 13.42 Å³/atom. Energy +13.3 meV/atom above DFT's lowest, where the learned potential had +4.9 above its own lowest of these.
On the final k-mesh, 3×3×3, the largest force is 0.022 eV/Å.
The gap is 6.54 eV, and the smallest direct one 6.55 eV.
The valence top lies at k = (-0.333, 0.333, 0.000) in the calculated cell's axes, and is 99% F p. Its inverse masses along x, y and z are 0.05, 0.05 and 0.08 per electron mass.
The conduction bottom lies at k = (0.000, 0.000, 0.000) in the calculated cell's axes, and is 62% In s, 16% F p, 12% F s and 3% Sc d. Its inverse masses along x, y and z are 1.18, 1.02 and 0.91 per electron mass.
The relaxation and the bands in r²SCAN+rVV10 took 7179 s on 16 CPU cores (AMD EPYC).
The density of states per eV and atom, smeared by 0.1 eV, against the energy in eV from the valence top. An orbital's share counts only what lies in the atoms' spheres. Energies with no states are left out. Columns: total, F p, Sc d, Sm d.
-4.4: 0.08 0.05 0.00 0.00
-4.2: 0.16 0.09 0.00 0.00
-4.0: 0.13 0.07 0.00 0.00
-3.8: 0.12 0.07 0.00 0.00
-3.6: 0.14 0.09 0.00 0.00
-3.4: 0.27 0.18 0.00 0.01
-3.2: 0.35 0.23 0.00 0.01
-3.0: 0.36 0.25 0.00 0.01
-2.8: 0.83 0.58 0.01 0.02
-2.6: 0.96 0.67 0.02 0.02
-2.4: 1.02 0.72 0.02 0.02
-2.2: 1.11 0.80 0.02 0.02
-2.0: 0.97 0.70 0.01 0.01
-1.8: 1.11 0.81 0.02 0.01
-1.6: 1.28 0.95 0.01 0.02
-1.4: 1.42 1.08 0.01 0.02
-1.2: 1.42 1.10 0.01 0.01
-1.0: 1.44 1.14 0.01 0.01
-0.8: 1.69 1.35 0.01 0.01
-0.6: 1.92 1.56 0.00 0.01
-0.4: 2.18 1.80 0.00 0.01
-0.2: 2.07 1.73 0.00 0.00
0.0: 0.93 0.78 0.00 0.00
0.2: 0.04 0.03 0.00 0.00
6.6: 0.02 0.00 0.00 0.00
6.8: 0.09 0.01 0.00 0.00
7.0: 0.05 0.01 0.00 0.00
7.2: 0.07 0.01 0.02 0.00
7.4: 0.31 0.02 0.18 0.00
7.6: 0.71 0.05 0.49 0.00
7.8: 0.65 0.05 0.44 0.00
8.0: 0.48 0.05 0.30 0.01
8.2: 0.12 0.02 0.04 0.00
8.4: 0.13 0.02 0.01 0.02
8.6: 0.41 0.04 0.01 0.22
8.8: 0.27 0.03 0.01 0.15
9.0: 0.03 0.00 0.01 0.01
9.2: 0.25 0.02 0.11 0.06
9.4: 0.45 0.03 0.14 0.15
9.6: 0.51 0.04 0.17 0.15
9.8: 0.33 0.03 0.12 0.09
10.0: 0.29 0.03 0.10 0.06
10.2: 0.45 0.04 0.12 0.15
10.4: 0.53 0.05 0.11 0.21
10.6: 0.34 0.04 0.04 0.15
10.8: 0.27 0.03 0.02 0.11
11.0: 0.27 0.03 0.01 0.11
11.2: 0.32 0.04 0.01 0.13
11.4: 0.31 0.04 0.01 0.12
11.6: 0.29 0.04 0.01 0.09
11.8: 0.30 0.04 0.01 0.08
12.0: 0.28 0.04 0.01 0.08
12.2: 0.23 0.03 0.00 0.04
12.4: 0.25 0.04 0.00 0.02
12.6: 0.21 0.03 0.00 0.02
12.8: 0.21 0.03 0.00 0.01
13.0: 0.25 0.03 0.00 0.01
13.2: 0.22 0.03 0.00 0.01
13.4: 0.23 0.03 0.00 0.01
13.6: 0.23 0.03 0.00 0.01
13.8: 0.26 0.04 0.00 0.01
14.0: 0.21 0.03 0.00 0.01

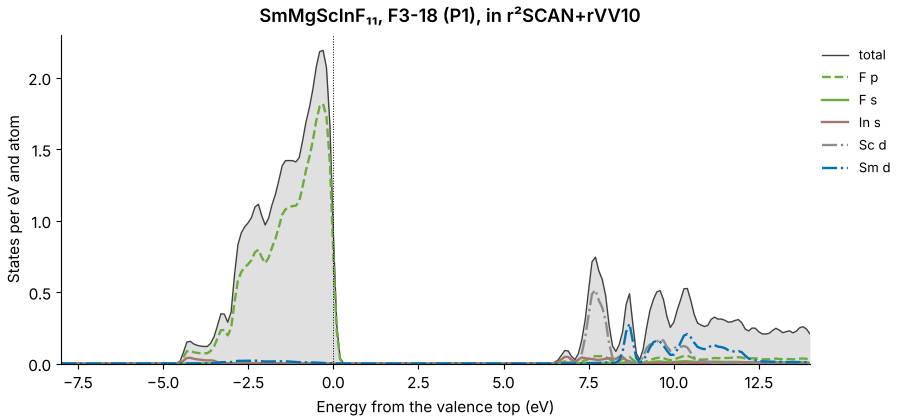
Density of states of F3-18, smeared by 0.1 eV. The gap on the k-mesh is 6.54 eV. The valence top has most weight on F p, and the conduction bottom on In s. No bands along a path were calculated for this cell of 60 atoms.

F3-4, an ordering of polymorph F3, has 60 atoms in the cell that was calculated.
Its relaxation, from the learned potential's structure, with the volume in Å³/atom, the pressure in GPa, the largest force in eV/Å and the energy in meV/atom above the last step's:
13.684 +0.45 0.247 +1.84
13.412 +1.10 0.239 +0.92
13.409 -0.13 0.042 +0.07
13.435 +0.08 0.027 0.00
Relaxed:
P1; a 9.268, b 9.282, c 11.354, α 102.1, β 108.0, γ 111.3
Sm 0.243 0.961 0.668
Sm 0.454 0.674 0.667
Sm 0.741 0.460 0.668
Sm 0.957 0.177 0.667
Mg 0.009 0.524 0.504
Mg 0.731 0.746 0.508
Mg 0.512 0.026 0.504
Mg 0.229 0.243 0.504
Sc 0.158 0.853 0.979
Sc 0.656 0.355 0.980
Sc 0.374 0.571 0.978
Sc 0.584 0.205 0.257
In 0.874 0.071 0.980
In 0.084 0.706 0.257
In 0.304 0.424 0.258
In 0.798 0.921 0.259
F 0.360 0.578 0.153
F 0.825 0.546 0.153
F 0.125 0.503 0.274
F 0.018 0.898 0.273
F 0.342 0.854 0.340
F 0.081 0.722 0.447
F 0.237 0.248 0.340
F 0.477 0.616 0.448
F 0.498 0.156 0.814
F 0.401 0.560 0.810
F 0.622 0.895 0.862
F 0.214 0.980 0.862
F 0.969 0.921 0.606
F 0.218 0.213 0.675
F 0.437 0.888 0.605
F 0.210 0.706 0.674
F 0.188 0.447 0.521
F 0.324 0.081 0.522
F 0.090 0.696 0.076
F 0.460 0.400 0.984
F 0.135 0.239 0.075
F 0.333 0.770 0.982
F 0.860 0.083 0.160
F 0.331 0.043 0.152
F 0.624 0.008 0.271
F 0.518 0.391 0.273
F 0.833 0.352 0.342
F 0.583 0.222 0.445
F 0.734 0.746 0.341
F 0.975 0.115 0.448
F 0.997 0.657 0.812
F 0.899 0.058 0.806
F 0.131 0.397 0.863
F 0.711 0.479 0.862
F 0.466 0.419 0.605
F 0.717 0.714 0.676
F 0.937 0.390 0.607
F 0.710 0.207 0.674
F 0.691 0.950 0.520
F 0.824 0.584 0.524
F 0.592 0.204 0.084
F 0.961 0.894 0.986
F 0.628 0.738 0.076
F 0.836 0.279 0.986
Sm has 8 F at 2.19–2.54 Å; Mg has 6 F at 1.90–2.05 Å; Sc has 6 F at 1.98–2.11 Å; In has 6 F at 2.04–2.14 Å.
By those neighbours, the Sm polyhedra share edges with one another and form chains; the Mg polyhedra share corners with one another and form chains; the Sc polyhedra share corners with one another and form chains; the In polyhedra share corners with one another and form chains. All the bonds between cations and anions together form a three-dimensional network.

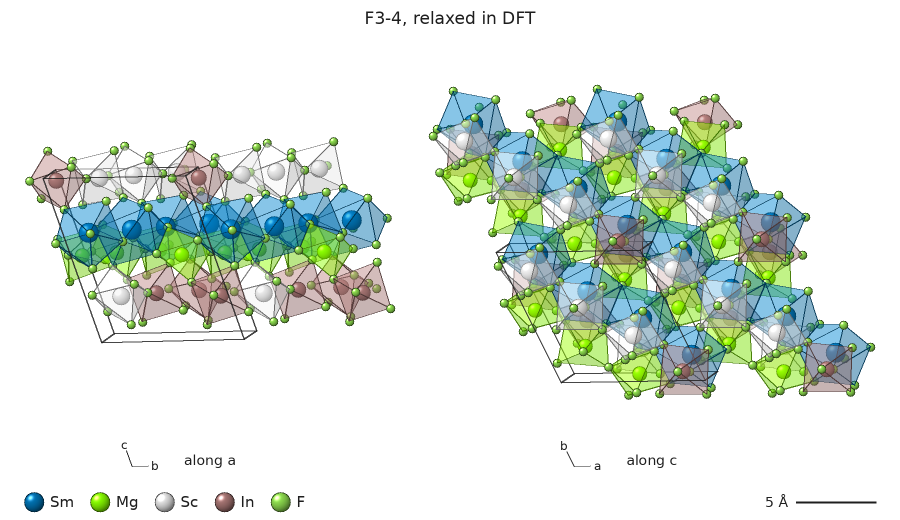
F3-4, relaxed in DFT, seen along a (left) and along c (right), with its conventional cell outlined. Polyhedra are drawn round Sm, Mg, Sc and In.

Volume 13.44 Å³/atom. Energy +12.3 meV/atom above DFT's lowest, where the learned potential had +3.9 above its own lowest of these.
On the final k-mesh, 3×3×3, the largest force is 0.025 eV/Å.
The gap is 6.42 eV, and direct.
The valence top lies at k = (0.000, 0.000, 0.000) in the calculated cell's axes, and is 98% F p. Its inverse masses along x, y and z are 0.06, 0.15 and 0.17 per electron mass.
The conduction bottom lies at k = (0.000, 0.000, 0.000) in the calculated cell's axes, and is 63% In s, 17% F p and 13% F s. Its inverse masses along x, y and z are 1.16, 1.22 and 0.83 per electron mass.
The relaxation and the bands in r²SCAN+rVV10 took 8311 s on 16 CPU cores (AMD EPYC).
The density of states per eV and atom, smeared by 0.1 eV, against the energy in eV from the valence top. An orbital's share counts only what lies in the atoms' spheres. Energies with no states are left out. Columns: total, F p, Sc d, In s, Sm d.
-4.6: 0.01 0.01 0.00 0.00 0.00
-4.4: 0.16 0.09 0.00 0.04 0.00
-4.2: 0.14 0.08 0.00 0.03 0.00
-4.0: 0.09 0.05 0.00 0.02 0.00
-3.8: 0.14 0.09 0.00 0.03 0.00
-3.6: 0.13 0.08 0.00 0.02 0.00
-3.4: 0.25 0.17 0.00 0.00 0.01
-3.2: 0.35 0.24 0.00 0.00 0.01
-3.0: 0.44 0.31 0.00 0.00 0.01
-2.8: 0.77 0.53 0.01 0.00 0.02
-2.6: 0.94 0.66 0.02 0.00 0.02
-2.4: 0.97 0.69 0.02 0.00 0.02
-2.2: 1.06 0.76 0.02 0.00 0.02
-2.0: 1.06 0.77 0.02 0.00 0.02
-1.8: 1.25 0.92 0.02 0.00 0.02
-1.6: 1.34 1.00 0.01 0.00 0.01
-1.4: 1.36 1.03 0.01 0.00 0.01
-1.2: 1.43 1.11 0.01 0.00 0.01
-1.0: 1.49 1.17 0.01 0.00 0.01
-0.8: 1.72 1.38 0.01 0.00 0.01
-0.6: 1.90 1.55 0.00 0.00 0.01
-0.4: 2.10 1.73 0.00 0.00 0.00
-0.2: 2.00 1.67 0.00 0.00 0.00
0.0: 0.87 0.73 0.00 0.00 0.00
0.2: 0.03 0.03 0.00 0.00 0.00
6.4: 0.01 0.00 0.00 0.01 0.00
6.6: 0.05 0.01 0.00 0.03 0.00
6.8: 0.08 0.01 0.00 0.04 0.00
7.0: 0.03 0.01 0.00 0.02 0.00
7.2: 0.09 0.02 0.01 0.04 0.00
7.4: 0.16 0.01 0.09 0.03 0.00
7.6: 0.62 0.04 0.42 0.03 0.01
7.8: 0.68 0.05 0.46 0.03 0.01
8.0: 0.57 0.05 0.37 0.03 0.01
8.2: 0.22 0.03 0.11 0.04 0.01
8.4: 0.15 0.03 0.02 0.05 0.02
8.6: 0.43 0.04 0.02 0.02 0.23
8.8: 0.24 0.02 0.01 0.01 0.13
9.0: 0.03 0.00 0.01 0.00 0.01
9.2: 0.27 0.02 0.08 0.00 0.10
9.4: 0.38 0.03 0.12 0.00 0.13
9.6: 0.39 0.03 0.13 0.00 0.12
9.8: 0.32 0.03 0.13 0.00 0.07
10.0: 0.41 0.04 0.16 0.01 0.09
10.2: 0.53 0.05 0.12 0.01 0.19
10.4: 0.45 0.05 0.09 0.01 0.17
10.6: 0.36 0.04 0.06 0.01 0.13
10.8: 0.30 0.03 0.03 0.01 0.12
11.0: 0.28 0.03 0.02 0.01 0.10
11.2: 0.31 0.04 0.02 0.01 0.12
11.4: 0.30 0.04 0.01 0.01 0.11
11.6: 0.35 0.05 0.01 0.01 0.11
11.8: 0.31 0.04 0.01 0.01 0.09
12.0: 0.28 0.04 0.01 0.01 0.08
12.2: 0.27 0.04 0.01 0.01 0.04
12.4: 0.23 0.03 0.00 0.01 0.02
12.6: 0.23 0.03 0.00 0.01 0.02
12.8: 0.20 0.03 0.00 0.01 0.01
13.0: 0.22 0.03 0.00 0.00 0.01
13.2: 0.24 0.03 0.00 0.00 0.01
13.4: 0.24 0.03 0.00 0.00 0.01
13.6: 0.23 0.03 0.00 0.00 0.01
13.8: 0.22 0.03 0.00 0.00 0.01
14.0: 0.20 0.03 0.00 0.00 0.01

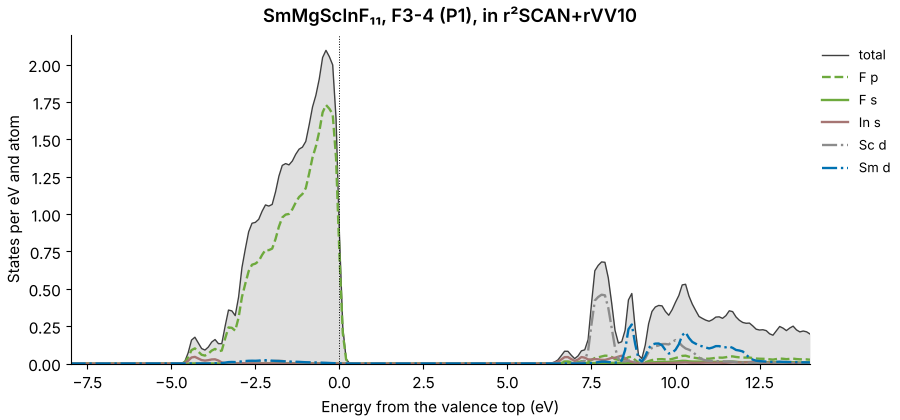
Density of states of F3-4, smeared by 0.1 eV. The gap on the k-mesh is 6.42 eV. The valence top has most weight on F p, and the conduction bottom on In s. No bands along a path were calculated for this cell of 60 atoms.

S1060, an ordered state, has 45 atoms in the cell that was calculated.
Relaxed:
P1; a 6.609, b 9.078, c 10.956, α 94.4, β 107.3, γ 93.0
Sm 0.593 0.333 0.325
Sm 0.053 0.036 0.033
Sm 0.343 0.678 0.660
Mg 0.890 0.170 0.689
Mg 0.075 0.839 0.312
Mg 0.494 0.502 0.998
Sc 0.805 0.761 0.520
Sc 0.013 0.443 0.158
Sc 0.436 0.104 0.832
In 0.566 0.905 0.167
In 0.982 0.580 0.859
In 0.145 0.242 0.483
F 0.742 0.548 0.450
F 0.280 0.895 0.213
F 0.880 0.917 0.157
F 0.671 0.104 0.269
F 0.673 0.629 0.754
F 0.096 0.761 0.481
F 0.850 0.965 0.603
F 0.517 0.705 0.070
F 0.506 0.760 0.518
F 0.742 0.820 0.338
F 0.701 0.001 0.917
F 0.898 0.250 0.052
F 0.799 0.524 0.984
F 0.308 0.577 0.841
F 0.049 0.791 0.947
F 0.971 0.335 0.315
F 0.311 0.477 0.281
F 0.999 0.647 0.227
F 0.939 0.376 0.761
F 0.667 0.438 0.159
F 0.191 0.487 0.029
F 0.998 0.683 0.681
F 0.322 0.905 0.742
F 0.846 0.244 0.512
F 0.444 0.258 0.471
F 0.210 0.460 0.560
F 0.396 0.013 0.011
F 0.618 0.157 0.724
F 0.451 0.302 0.921
F 0.116 0.032 0.399
F 0.086 0.104 0.846
F 0.203 0.177 0.668
F 0.283 0.206 0.184
Sm has 7 or 8 F at 2.19–2.57 Å; Mg has 5 or 6 F at 1.88–2.15 Å; Sc has 6 or 7 F at 1.96–2.29 Å (uncounted ones from 2.36); In has 6 or 7 F at 2.00–2.25 Å.
By those neighbours, the Sm polyhedra share corners with one another and form isolated groups; no two Mg share an anion; no two Sc share an anion; no two In share an anion. All the bonds between cations and anions together form a three-dimensional network.
Volume 13.87 Å³/atom. Energy +28.2 meV/atom above DFT's lowest, where the learned potential had +17.1 above its own lowest of these.
On the final k-mesh, 4×3×3, the largest force is 0.026 eV/Å.
The gap is 6.20 eV, and the smallest direct one 6.20 eV.
The valence top lies at k = (0.500, 0.333, 0.333) in the calculated cell's axes, and is 99% F p. Its inverse masses along x, y and z are 0.05, 0.02 and 0.02 per electron mass.
The conduction bottom lies at k = (0.000, 0.000, 0.000) in the calculated cell's axes, and is 59% In s, 16% F p and 14% F s. Its inverse masses along x, y and z are 1.38, 1.03 and 1.10 per electron mass.
The relaxation and the bands in r²SCAN+rVV10 took 4946 s on 16 CPU cores (AMD EPYC).

S1421, an ordered state, has 15 atoms in the cell that was calculated.
Relaxed:
Cm; a 8.999, b 6.856, c 7.531, α 90.0, β 114.8, γ 90.0
Sm 2a 0.480 0.500 0.978
Mg 2a 0.983 0.500 0.755
Sc 2a 0.999 0.500 0.232
In 2a 0.499 0.500 0.499
F 4b 0.006 0.811 0.286
F 4b 0.977 0.187 0.704
F 2a 0.755 0.500 0.120
F 2a 0.217 0.500 0.889
F 2a 0.747 0.500 0.641
F 2a 0.246 0.500 0.343
F 4b 0.982 0.668 0.992
F 2a 0.001 0.500 0.498
Sm has 8 F at 2.17–2.58 Å; Mg has 7 F at 1.92–2.18 Å; Sc has 7 F at 2.00–2.17 Å; In has 6 F at 2.03–2.08 Å.
By those neighbours, no two Sm share an anion; no two Mg share an anion; no two Sc share an anion; no two In share an anion. All the bonds between cations and anions together form a three-dimensional network.
Volume 14.06 Å³/atom. Energy +35.6 meV/atom above DFT's lowest, where the learned potential had +19.5 above its own lowest of these.
On the final k-mesh, 5×5×4, the largest force is 0.022 eV/Å.
The gap is 6.49 eV, and direct to within 0.005 eV.
The valence top lies at Γ, and is 98% F p. Its inverse masses along x, y and z are 0.02, 0.93 and 0.07 per electron mass.
The conduction bottom lies at Γ, and is 56% In s, 17% F p, 14% F s and 4% Sc d. Its inverse masses along x, y and z are 1.13, 1.43 and 1.28 per electron mass.
The relaxation and the bands in r²SCAN+rVV10 took 528 s on 16 CPU cores (AMD EPYC).

S1945, an ordered state of polymorph S2062, has 30 atoms in the cell that was calculated.
Relaxed:
Cc; a 6.646, b 8.749, c 13.499, α 90.0, β 90.0, γ 90.0
Sm 4a 0.448 0.084 0.673
Mg 4a 0.445 0.911 0.921
Sc 4a 0.945 0.019 0.801
In 4a 0.435 0.304 0.061
F 4a 0.315 0.850 0.666
F 4a 0.509 0.088 0.008
F 4a 0.625 0.986 0.814
F 4a 0.246 0.984 0.336
F 4a 0.462 0.703 0.262
F 4a 0.609 0.654 0.695
F 4a 0.394 0.279 0.358
F 4a 0.796 0.026 0.655
F 4a 0.244 0.866 0.029
F 4a 0.911 0.941 0.940
F 4a 0.613 0.197 0.530
Sm has 8 F at 2.22–2.65 Å (uncounted ones from 2.72); Mg has 6 F at 1.90–2.07 Å; Sc has 7 F at 1.95–2.20 Å; In has 7 F at 2.03–2.18 Å.
By those neighbours, no two Sm share an anion; no two Mg share an anion; no two Sc share an anion; no two In share an anion. All the bonds between cations and anions together form a three-dimensional network.
Volume 13.08 Å³/atom. Energy +27.6 meV/atom above DFT's lowest, where the learned potential had +24.2 above its own lowest of these.
On the final k-mesh, 5×5×2, the largest force is 0.021 eV/Å.
The gap is 6.43 eV, and the smallest direct one 6.44 eV.
The valence top lies at L_2, and is 99% F p. Its inverse masses along x, y and z are 0.10, 0.10 and 0.15 per electron mass.
The conduction bottom lies at Γ, and is 61% In s, 17% F p and 12% F s. Its inverse masses along x, y and z are 1.41, 1.23 and 1.11 per electron mass.
The relaxation and the bands in r²SCAN+rVV10 took 2001 s on 16 CPU cores (AMD EPYC).

S463, an ordered state, has 60 atoms in the cell that was calculated.
Its relaxation, from the learned potential's structure, with the volume in Å³/atom, the pressure in GPa, the largest force in eV/Å and the energy in meV/atom above the last step's:
13.809 +0.43 0.246 +1.97
13.534 +1.05 0.239 +0.99
13.515 -0.13 0.040 +0.07
13.537 +0.09 0.029 +0.03
13.595 +0.10 0.048 +0.08
13.561 0.00 0.012 0.00
Relaxed:
P1; a 5.225, b 10.206, c 15.360, α 96.6, β 90.2, γ 90.2
Sm 0.552 0.291 0.365
Sm 0.490 0.364 0.122
Sm 0.544 0.343 0.867
Sm 0.475 0.328 0.614
Mg 0.990 0.482 0.265
Mg 0.982 0.509 0.014
Mg 0.041 0.496 0.762
Mg 0.978 0.481 0.510
Sc 0.014 0.001 0.340
Sc 0.977 0.051 0.093
Sc 0.042 0.032 0.843
Sc 0.981 0.014 0.592
In 0.503 0.732 0.308
In 0.479 0.770 0.059
In 0.542 0.749 0.810
In 0.477 0.730 0.559
F 0.795 0.878 0.105
F 0.359 0.773 0.188
F 0.841 0.830 0.293
F 0.181 0.625 0.321
F 0.624 0.701 0.433
F 0.659 0.562 0.239
F 0.158 0.672 0.012
F 0.651 0.580 0.067
F 0.679 0.092 0.322
F 0.168 0.222 0.098
F 0.655 0.154 0.112
F 0.181 0.175 0.376
F 0.304 0.390 0.479
F 0.770 0.306 0.501
F 0.775 0.325 0.238
F 0.292 0.368 0.265
F 0.097 0.487 0.139
F 0.859 0.459 0.386
F 0.329 0.902 0.364
F 0.883 0.996 0.463
F 0.293 0.946 0.050
F 0.098 0.038 0.217
F 0.790 0.844 0.605
F 0.228 0.861 0.855
F 0.366 0.724 0.688
F 0.657 0.749 0.938
F 0.865 0.658 0.758
F 0.368 0.561 0.823
F 0.140 0.647 0.513
F 0.654 0.543 0.573
F 0.846 0.197 0.831
F 0.185 0.176 0.573
F 0.690 0.137 0.630
F 0.339 0.150 0.881
F 0.294 0.406 0.986
F 0.766 0.346 0.005
F 0.728 0.394 0.732
F 0.255 0.329 0.752
F 0.121 0.467 0.632
F 0.900 0.485 0.884
F 0.724 0.928 0.800
F 0.899 0.038 0.964
F 0.298 0.910 0.554
F 0.130 0.023 0.714
Sm has 7 or 8 F at 2.18–2.59 Å (uncounted ones from 2.68); Mg has 6 F at 1.88–2.08 Å; Sc has 6 F at 1.99–2.04 Å; In has 6 F at 2.03–2.16 Å.
By those neighbours, the Sm polyhedra share edges with one another and form chains; the Mg polyhedra share corners with one another and form chains; the Sc polyhedra share corners with one another and form chains; the In polyhedra share corners with one another and form chains. All the bonds between cations and anions together form a three-dimensional network.

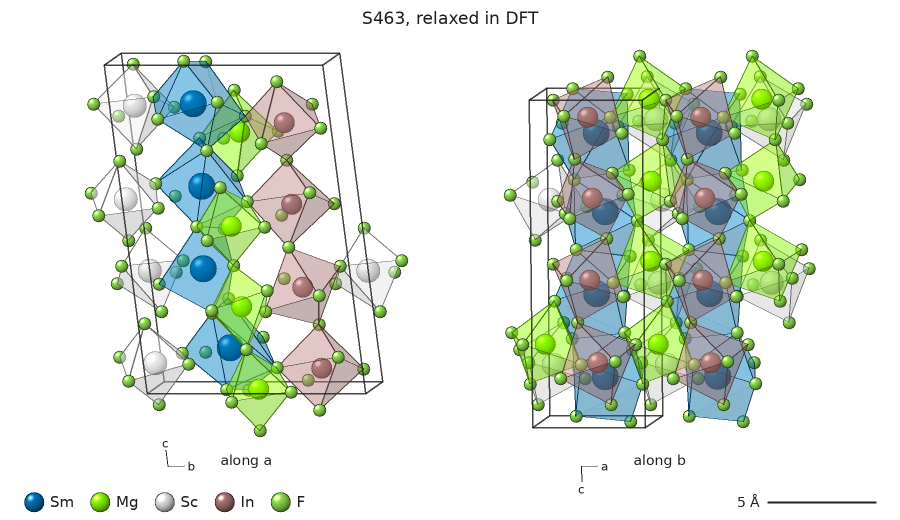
S463, relaxed in DFT, seen along a (left) and along b (right), with its conventional cell outlined. Polyhedra are drawn round Sm, Mg, Sc and In.

Volume 13.56 Å³/atom. Energy +21.5 meV/atom above DFT's lowest, where the learned potential had +11.9 above its own lowest of these.
On the final k-mesh, 5×3×2, the largest force is 0.013 eV/Å.
The gap is 6.08 eV, and direct to within 0.005 eV.
The valence top lies at k = (0.000, 0.333, 0.000) in the calculated cell's axes, and is 99% F p. Its inverse masses along x, y and z are 0.48, 0.01 and 0.01 per electron mass.
The conduction bottom lies at k = (0.000, 0.000, 0.000) in the calculated cell's axes, and is 62% In s, 17% F p and 13% F s. Its inverse masses along x, y and z are 1.14, 0.69 and 1.43 per electron mass.
The relaxation and the bands in r²SCAN+rVV10 took 8603 s on 16 CPU cores (AMD EPYC).
The density of states per eV and atom, smeared by 0.1 eV, against the energy in eV from the valence top. An orbital's share counts only what lies in the atoms' spheres. Energies with no states are left out. Columns: total, F p, Sc d, Sm d.
-4.8: 0.10 0.06 0.00 0.00
-4.6: 0.19 0.11 0.00 0.00
-4.4: 0.12 0.07 0.00 0.00
-4.2: 0.10 0.06 0.00 0.00
-4.0: 0.08 0.05 0.00 0.00
-3.8: 0.21 0.14 0.00 0.00
-3.6: 0.35 0.24 0.00 0.01
-3.4: 0.41 0.28 0.00 0.01
-3.2: 0.58 0.40 0.01 0.01
-3.0: 0.87 0.61 0.02 0.02
-2.8: 0.99 0.70 0.02 0.02
-2.6: 0.99 0.71 0.01 0.02
-2.4: 1.13 0.81 0.02 0.02
-2.2: 1.17 0.85 0.02 0.02
-2.0: 1.30 0.96 0.02 0.02
-1.8: 1.41 1.06 0.01 0.01
-1.6: 1.40 1.08 0.01 0.01
-1.4: 1.46 1.14 0.01 0.01
-1.2: 1.58 1.26 0.01 0.01
-1.0: 1.80 1.46 0.01 0.01
-0.8: 1.97 1.62 0.00 0.00
-0.6: 1.90 1.58 0.00 0.00
-0.4: 1.39 1.17 0.00 0.00
-0.2: 0.39 0.33 0.00 0.00
0.0: 0.09 0.07 0.00 0.00
6.0: 0.01 0.00 0.00 0.00
6.2: 0.03 0.00 0.00 0.00
6.4: 0.07 0.01 0.00 0.00
6.6: 0.07 0.01 0.00 0.00
6.8: 0.07 0.01 0.01 0.00
7.0: 0.10 0.02 0.02 0.00
7.2: 0.35 0.02 0.21 0.00
7.4: 0.62 0.04 0.42 0.02
7.6: 0.70 0.05 0.48 0.02
7.8: 0.40 0.04 0.23 0.02
8.0: 0.29 0.04 0.08 0.07
8.2: 0.21 0.03 0.02 0.08
8.4: 0.31 0.03 0.02 0.16
8.6: 0.32 0.03 0.02 0.17
8.8: 0.24 0.02 0.03 0.12
9.0: 0.30 0.02 0.07 0.11
9.2: 0.31 0.02 0.10 0.09
9.4: 0.36 0.03 0.11 0.10
9.6: 0.50 0.04 0.16 0.15
9.8: 0.52 0.05 0.15 0.17
10.0: 0.39 0.04 0.09 0.13
10.2: 0.32 0.04 0.07 0.10
10.4: 0.37 0.04 0.08 0.12
10.6: 0.29 0.03 0.04 0.11
10.8: 0.27 0.03 0.02 0.10
11.0: 0.32 0.04 0.02 0.10
11.2: 0.34 0.05 0.01 0.10
11.4: 0.29 0.04 0.01 0.08
11.6: 0.28 0.04 0.01 0.07
11.8: 0.23 0.03 0.01 0.03
12.0: 0.22 0.03 0.01 0.01
12.2: 0.20 0.03 0.00 0.01
12.4: 0.23 0.03 0.00 0.01
12.6: 0.23 0.03 0.00 0.01
12.8: 0.20 0.03 0.00 0.01
13.0: 0.23 0.03 0.00 0.01
13.2: 0.22 0.03 0.00 0.01
13.4: 0.21 0.03 0.00 0.01
13.6: 0.20 0.03 0.00 0.01

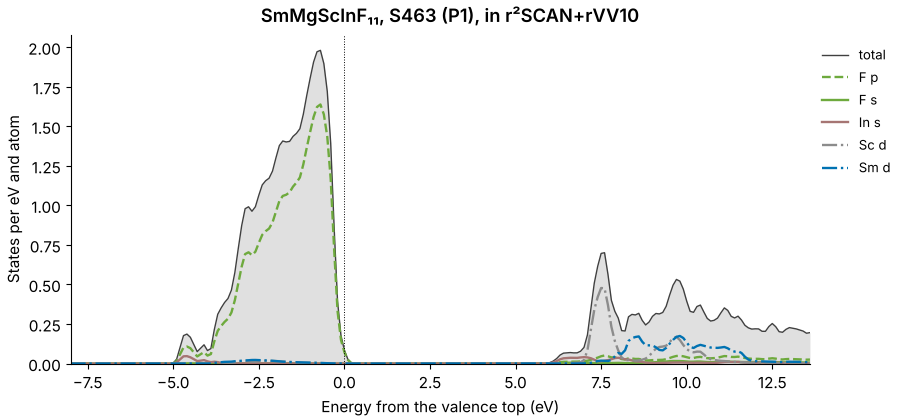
Density of states of S463, smeared by 0.1 eV. The gap on the k-mesh is 6.08 eV. The valence top has most weight on F p, and the conduction bottom on In s. No bands along a path were calculated for this cell of 60 atoms.
